# Inelastic neutron scattering: TlAgAs3AuO9, polymorph S32

The nominal charges in TlAgAs3AuO9 are Tl +1, Ag +1, As +5, Au +1 and O -2.

The phonons here are calculated in the learned interatomic potential that was used for the structure search.

A neutron that creates a phonon loses that phonon's energy, so the scattering at each momentum transfer Q maps the spectrum. For one mode of angular frequency ω and eigenvector e, the strength is |Σ b·exp(−Q·U·Q/2)·(Q·e)/√m|²·(n + 1)·ħ/(2ω). Σ runs over the primitive cell's N atoms, b is the natural element's coherent scattering length in pymatgen's table, U the atom's mean square displacement, m its mass and n the mode's occupation. The dynamical matrix is taken at Q with the atoms' positions in its phases, so e already holds the phase factor through which the atoms interfere. S(Q, E) is the sum of the strengths in an energy bin, averaged over the directions of Q, and divided by N and by the bin's width. Modes under 0.1 THz are left out.

Polymorph S32's values are those of ordering S32 (C2/m, 30 atoms) alone. It stands for 100% of the weight at 300 K, which is its own and that of any other orderings that weren't calculated and are assigned to it. It is periodic, so disorder among the sites isn't included.

## Polymorph S32

The phonons are the learned potential's, from a supercell of 3510 atoms. In each of 40 shells of Q, 0.25 1/Å thick, 100 vectors were drawn at random. The table gives S(Q, E) in thousandths of fm² per meV and atom, averaged over ranges of Q in 1/Å. Empty rows are skipped. Below the optical modes the scattering comes from few of the vectors, and is the least sure. Warming fills the low modes, but its thermal factor also weakens every one-phonon line, so the warm spectrum can lie under the cold one at high energies.

| Energy (meV) | 20 K, Q 0 to 2 | 20 K, Q 2 to 4 | 20 K, Q 4 to 6 | 20 K, Q 6 to 8 | 20 K, Q 8 to 10 | 300 K, Q 2 to 10 |
| --- | --- | --- | --- | --- | --- | --- |
| 0.0 to 2.6 | 0.4 | 3.0 | 7.3 | 15.2 | 34.8 | 101.1 |
| 2.6 to 5.2 | 0.8 | 10.7 | 29.1 | 53.9 | 74.8 | 171.0 |
| 5.2 to 7.8 | 3.7 | 32.1 | 87.1 | 165.7 | 245.5 | 346.2 |
| 7.8 to 10.3 | 2.2 | 17.0 | 52.7 | 94.4 | 131.4 | 169.5 |
| 10.3 to 12.9 | 1.6 | 12.8 | 40.8 | 73.6 | 98.9 | 118.7 |
| 12.9 to 15.5 | 1.3 | 13.0 | 36.6 | 69.6 | 101.7 | 102.7 |
| 15.5 to 18.1 | 0.5 | 6.2 | 17.6 | 35.1 | 46.7 | 45.1 |
| 18.1 to 20.7 | 0.6 | 4.7 | 13.7 | 25.9 | 38.1 | 31.4 |
| 20.7 to 23.3 | 1.0 | 7.8 | 20.1 | 38.5 | 60.6 | 45.4 |
| 23.3 to 25.8 | 0.5 | 4.0 | 11.2 | 20.1 | 32.6 | 22.7 |
| 25.8 to 28.4 | 0.8 | 6.9 | 18.7 | 35.4 | 53.7 | 36.4 |
| 28.4 to 31.0 | 0.6 | 5.4 | 13.6 | 25.8 | 40.1 | 25.5 |
| 31.0 to 33.6 | 0.8 | 8.8 | 22.2 | 39.8 | 60.3 | 36.9 |
| 33.6 to 36.2 | 0.7 | 9.1 | 23.6 | 42.0 | 59.4 | 36.7 |
| 36.2 to 38.8 | 0.9 | 13.1 | 32.6 | 58.9 | 91.3 | 52.1 |
| 38.8 to 41.4 | 1.0 | 10.7 | 28.4 | 47.1 | 75.4 | 41.5 |
| 41.4 to 43.9 | 2.2 | 13.8 | 38.8 | 63.2 | 94.2 | 53.1 |
| 43.9 to 46.5 | 0.6 | 3.8 | 10.9 | 18.0 | 30.4 | 15.6 |
| 46.5 to 49.1 | 0.6 | 3.4 | 9.1 | 17.3 | 25.8 | 13.5 |
| 49.1 to 51.7 | 0.3 | 1.8 | 4.8 | 8.4 | 13.6 | 6.8 |
| 51.7 to 54.3 | 0.4 | 3.8 | 9.3 | 18.8 | 25.7 | 13.6 |
| 54.3 to 56.9 | 0.4 | 2.5 | 6.5 | 12.3 | 16.5 | 8.7 |
| 56.9 to 59.4 | 0.5 | 3.0 | 7.2 | 14.5 | 20.4 | 10.2 |
| 59.4 to 62.0 | 0.3 | 1.9 | 4.7 | 9.2 | 12.9 | 6.5 |
| 62.0 to 64.6 | 0.3 | 5.4 | 13.7 | 23.2 | 38.6 | 18.5 |
| 64.6 to 67.2 | 0.4 | 4.3 | 12.0 | 21.4 | 34.0 | 16.3 |
| 67.2 to 69.8 | 0.4 | 5.4 | 13.6 | 22.7 | 35.1 | 17.3 |
| 69.8 to 72.4 | 0.4 | 4.9 | 12.0 | 20.8 | 32.9 | 15.9 |
| 72.4 to 75.0 | 1.0 | 10.7 | 25.3 | 44.6 | 70.8 | 33.8 |
| 75.0 to 77.5 | 0.5 | 5.6 | 14.0 | 24.7 | 40.5 | 18.8 |
| 77.5 to 80.1 | 0.2 | 2.0 | 4.4 | 8.0 | 12.7 | 6.0 |
| 80.1 to 82.7 | 1.1 | 7.0 | 16.4 | 30.2 | 50.3 | 22.7 |
| 82.7 to 85.3 | 0.7 | 4.2 | 9.2 | 19.2 | 29.4 | 13.5 |
| 85.3 to 87.9 | 0.3 | 2.1 | 4.7 | 8.6 | 13.1 | 6.2 |
| 87.9 to 90.5 | 0.5 | 2.9 | 7.1 | 12.9 | 20.2 | 9.3 |
| 90.5 to 93.1 | 1.7 | 5.5 | 15.0 | 28.2 | 44.7 | 20.1 |
| 93.1 to 95.6 | 1.6 | 5.0 | 13.6 | 27.9 | 42.1 | 19.1 |
| 95.6 to 98.2 | 1.8 | 6.5 | 19.5 | 39.7 | 56.0 | 26.3 |
| 98.2 to 100.8 | 0.7 | 2.3 | 7.5 | 14.2 | 19.8 | 9.5 |
| 100.8 to 103.4 | 0.0 | 0.0 | 0.0 | 0.0 | 0.0 | 0.0 |

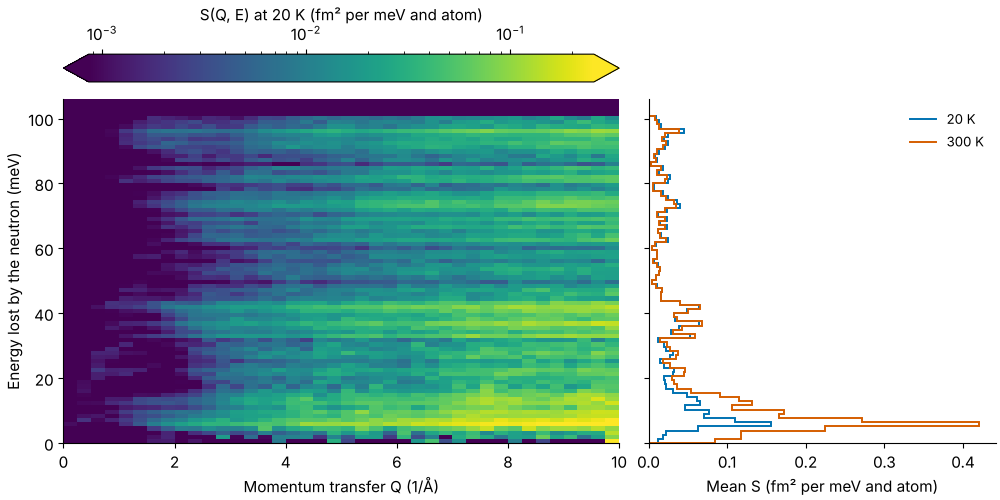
The coherent one-phonon scattering by a powder of S32 at 20 K (left, on a logarithmic scale), and its mean over Q from 2 to 10 1/Å at two temperatures (right). The speckle comes from sampling 100 vectors in each shell of Q.

These are the peaks of the mean spectrum at 20 K. A peak is a bin, 1.29 meV wide, that stands over three combined standard errors above the dip between it and any higher one. The search starts after the first bin that lies wholly above 0.1 THz, and at most the ten highest are listed.

| Energy (meV) | THz | S (fm² per meV and atom) | Standard error of S over ten batches of directions |
| --- | --- | --- | --- |
| 5.8 | 1.41 | 0.1552 | ±0.0017 |
| 12.3 | 2.97 | 0.0661 | ±0.0018 |
| 22.6 | 5.47 | 0.0328 | ±0.0013 |
| 27.8 | 6.72 | 0.0306 | ±0.0011 |
| 33.0 | 7.97 | 0.0529 | ±0.0015 |
| 36.8 | 8.91 | 0.0641 | ±0.0012 |
| 42.0 | 10.16 | 0.0645 | ±0.0014 |
| 73.0 | 17.66 | 0.0396 | ±0.0005 |
| 82.1 | 19.84 | 0.0273 | ±0.0006 |
| 96.3 | 23.28 | 0.0453 | ±0.0009 |

## Limits

The bars cover the sampling alone. Incoherent scattering, absorption, scattering by several phonons and the modes' widths are left out, as is which Q and E an instrument can reach. With the force constants interpolated between the supercell's own wave vectors, S32 has imaginary modes down to 0.42i THz, which are left out of any sum that meets them. At q = (3/23, 1/23, 3/23) in the conventional cell's reciprocal axes, interpolation gives 0.42i THz, and a supercell that holds that wave vector gives 0.49 THz. So that mode is an artefact of the interpolation. False softness tends to overstate the atoms' thermal motion, and makes other values that hang on the lowest modes less sure. No separate long-range electric term is added to the phonons, so the splitting of longitudinal from transverse optical modes is missing at Γ and rough near it.
